# Isotope shifts of the vibrations: Na4Tl2Zn12Ag3Hg3Au36, polymorph F1

The nominal charges in Na4Tl2Zn12Ag3Hg3Au36 are Na +1, Tl +1, Zn +2, Ag +1, Hg +1 and Au -1.

## Ordering F1-1 (P1)

It stands for 83% of the polymorph at 300 K. Its modes are its own, so what follows isn't averaged with other orderings.

The modes are from r²SCAN+rVV10, in our DFT code. The log of the vibrations tells of the occupations.

Changing an isotope changes the masses and leaves the force constants alone, so the shifts show which atoms each line belongs to. The dynamical matrix was built again from the force constants that were calculated for the vibrations at Γ, with each of the elements below in turn given another mass, and modes were paired by the overlap of their eigenvectors. A star marks a pair whose squared overlap is under 0.7, where the new mass mixes neighbouring modes and the shift means little. The masses are physical constants.

| Element | Usual mass (amu) | Substituted mass (amu) |
| --- | --- | --- |
| Zn | 65.380 | 67.925 |
| Ag | 107.868 | 108.905 |

| cm⁻¹ | Symmetry | Zn's share (%), and shift with ⁶⁸Zn (cm⁻¹) | Ag's share (%), and shift with ¹⁰⁹Ag (cm⁻¹) |
| --- | --- | --- | --- |
| 25.9 | A | 7, -0.03 | 2, 0.00 |
| 27.5 | A | 9, -0.05 | 2, 0.00 |
| 28.1 | A | 8, -0.04 | 2, 0.00 |
| 29.4 | A | 9, -0.05 | 2, 0.00 |
| 33.4 | A | 7, -0.05 | 4, -0.01 |
| 33.8 | A | 8, -0.05 | 3, 0.00 |
| 35.3 | A | 6, -0.04 | 2, 0.00 |
| 36.1 | A | 6, -0.05 | 2, 0.00 |
| 37.3 | A | 7, -0.05 | 5, -0.01 |
| 38.0 | A | 6, -0.05 | 4, -0.01 |
| 38.2 | A | 8, -0.06 | 3, 0.00 |
| 39.1 | A | 6, -0.04 | 9, -0.02 |
| 39.6 | A | 8, -0.06 | 7, -0.01 |
| 40.2 | A | 7, -0.05 | 2, 0.00 |
| 41.0 | A | 6, -0.05 | 3, -0.01 |
| 41.4 | A | 6, -0.05 | 3, -0.01 |
| 41.6 | A | 4, -0.03 | 10, -0.02 |
| 43.0 | A | 7, -0.06 | 1, 0.00 |
| 43.4 | A | 6, -0.05 | 3, -0.01 |
| 44.0 | A | 6, -0.05 | 3, -0.01 |
| 44.8 | A | 6, -0.05 | 4, -0.01 |
| 45.2 | A | 5, -0.05 | 3, -0.01 |
| 46.7 | A | 5, -0.04 | 3, -0.01 |
| 47.0 | A | 5, -0.05 | 2, 0.00 |
| 47.4 | A | 3, -0.03 | 4, -0.01 |
| 47.6 | A | 6, -0.06 | 5, -0.01 |
| 47.8 | A | 4, -0.03 | 1, 0.00 |
| 48.3 | A | 5, -0.05 | 1, 0.00 |
| 48.6 | A | 5, -0.04 | 1, 0.00 |
| 49.1 | A | 6, -0.05 | 2, 0.00 |
| 49.5 | A | 7, -0.07 | 2, 0.00 |
| 50.3 | A | 5, -0.05 | 2, -0.01 |
| 50.8 | A | 3, -0.03 | 1, 0.00 |
| 51.1 | A | 5, -0.05 | 3, -0.01 |
| 51.5 | A | 3, -0.03 | 1, 0.00 |
| 51.8 | A | 3, -0.03 | 2, 0.00 |
| 52.9 | A | 3, -0.03 | 2, 0.00 |
| 53.6 | A | 4, -0.04 | 1, 0.00 |
| 53.7 | A | 4, -0.04 | 2, -0.01 |
| 54.2 | A | 4, -0.04 | 3, -0.01 |
| 54.4 | A | 4, -0.05 | 1, 0.00 |
| 54.9 | A | 3, -0.03 | 1, 0.00 |
| 56.0 | A | 4, -0.04 | 2, -0.01 |
| 56.5 | A | 4, -0.04 | 3, -0.01 |
| 56.7 | A | 3, -0.03 | 1, 0.00 |
| 57.5 | A | 4, -0.05 | 2, 0.00 |
| 58.1 | A | 3, -0.03 | 2, -0.01 |
| 58.2 | A | 3, -0.03 | 2, 0.00 |
| 59.2 | A | 6, -0.06 | 1, 0.00 |
| 59.8 | A | 4, -0.04 | 3, -0.01 |
| 60.4 | A | 4, -0.05 | 6, -0.02 |
| 60.8 | A | 7, -0.08 | 1, 0.00 |
| 61.5 | A | 8, -0.09 | 4, -0.01 |
| 61.7 | A | 4, -0.05 | 7, -0.02 |
| 63.0 | A | 8, -0.10 | 1, 0.00 |
| 63.6 | A | 6, -0.08 | 5, -0.01 |
| 63.9 | A | 3, -0.04 | 2, -0.01 |
| 64.6 | A | 6, -0.07 | 2, -0.01 |
| 65.3 | A | 7, -0.09 | 8, -0.02 |
| 65.6 | A | 4, -0.06 | 1, 0.00 |
| 66.2 | A | 4, -0.06 | 3, -0.01 |
| 67.4 | A | 8, -0.11 | 3, -0.01 |
| 67.8 | A | 8, -0.10 | 4, -0.01 |
| 68.1 | A | 5, -0.07 | 2, -0.01 |
| 68.3 | A | 6, -0.08 | 6, -0.02 |
| 68.7 | A | 5, -0.07 | 3, -0.01 |
| 69.7 | A | 5, -0.07 | 4, -0.01 |
| 70.1 | A | 6, -0.08 | 3, -0.01 |
| 70.6 | A | 8, -0.11 | 5, -0.02 |
| 71.3 | A | 8, -0.10 | 5, -0.02 |
| 72.1 | A | 10, -0.14 | 2, -0.01 |
| 72.5 | A | 6, -0.09 | 2, -0.01 |
| 73.2 | A | 5, -0.07 | 4, -0.01 |
| 73.9 | A | 9, -0.12 | 5, -0.02 |
| 75.0 | A | 5, -0.08 | 8, -0.03 |
| 75.5 | A | 8, -0.12 | 9, -0.03 |
| 75.8 | A | 3, -0.04 | 5, -0.02 |
| 76.1 | A | 6, -0.09 | 4, -0.01 |
| 76.9 | A | 6, -0.09 | 7, -0.03 |
| 77.9 | A | 5, -0.08 | 2, -0.01 |
| 79.0 | A | 5, -0.08 | 2, -0.01 |
| 79.8 | A | 7, -0.11 | 8, -0.03 |
| 79.9 | A | 8, -0.11 | 8, -0.03 |
| 80.5 | A | 6, -0.10 | 7, -0.03 |
| 81.3 | A | 5, -0.08 | 9, -0.04 |
| 81.5 | A | 8, -0.13 | 6, -0.02 |
| 83.5 | A | 6, -0.09 | 9, -0.04 |
| 84.3 | A | 11, -0.19 | 8, -0.03 |
| 85.4 | A | 6, -0.09 | 4, -0.02 |
| 85.9 | A | 4, -0.07 | 3, -0.01 |
| 86.3 | A | 6, -0.10 | 4, -0.02 |
| 86.6 | A | 5, -0.07 | 6, -0.02 |
| 88.6 | A | 7, -0.12 | 4, -0.01 |
| 89.2 | A | 8, -0.13 | 3, -0.01 |
| 90.4 | A | 5, -0.09 | 3, -0.01 |
| 91.6 | A | 7, -0.13 | 11, -0.05 |
| 93.3 | A | 8, -0.16 | 5, -0.02 |
| 94.3 | A | 5, -0.10 | 8, -0.03 |
| 94.8 | A | 8, -0.15 | 5, -0.02 |
| 94.9 | A | 10, -0.18 | 6, -0.03 |
| 96.8 | A | 7, -0.14 | 7, -0.03 |
| 98.2 | A | 4, -0.09 | 6, -0.03 |
| 99.0 | A | 11, -0.24 | 1, 0.00 |
| 99.3 | A | 9, -0.18 | 5, -0.02 |
| 99.7 | A | 8, -0.14 | 6, -0.03 |
| 100.4 | A | 6, -0.11 | 5, -0.02 |
| 101.4 | A | 8, -0.16 | 5, -0.02 |
| 102.5 | A | 11, -0.23 | 3, -0.01 |
| 103.0 | A | 8, -0.17 | 4, -0.02 |
| 103.8 | A | 7, -0.15 | 3, -0.02 |
| 104.7 | A | 12, -0.26 | 4, -0.02 |
| 105.1 | A | 9, -0.19 | 6, -0.03 |
| 105.4 | A | 12, -0.24 | 5, -0.02 |
| 107.1 | A | 12, -0.24 | 3, -0.01 |
| 109.5 | A | 9, -0.21 | 4, -0.02 |
| 109.7 | A | 11, -0.23 | 7, -0.04 |
| 111.4 | A | 9, -0.20 | 9, -0.05 |
| 113.3 | A | 8, -0.18 | 10, -0.05 |
| 114.2 | A | 12, -0.28 | 10, -0.05 |
| 115.0 | A | 6, -0.14 | 5, -0.02 |
| 116.4 | A | 9, -0.21 | 6, -0.03 |
| 118.4 | A | 12, -0.28 | 22, -0.12 |
| 121.1 | A | 6, -0.16 | 31, -0.18 |
| 122.8 | A | 11, -0.28 | 45, -0.26 |
| 124.7 | A | 6, -0.15 | 45, -0.27 |
| 128.6 | A | 85, -2.05 | 1, -0.01 |
| 131.1 | A | 85, -2.13 | 1, -0.01 |
| 132.0 | A | 16, -0.44 | 50, -0.31 |
| 134.4 | A | 9, -0.30 | 59, -0.38 |
| 135.1 | A | 19, -0.53 | 48, -0.31 |
| 138.5 | A | 55, -1.61 | 15, -0.13 |
| 138.9 | A | 62, -1.60* | 10, -0.06 |
| 140.1 | A | 28, -0.53 | 43, -0.27 |
| 141.0 | A | 67, -1.89 | 4, -0.02 |
| 142.3 | A | 61, -1.57 | 6, -0.04 |
| 144.2 | A | 69, -1.75 | 6, -0.04 |
| 145.2 | A | 68, -1.84 | 2, -0.01 |
| 147.7 | A | 75, -2.07 | 1, -0.01 |
| 148.7 | A | 66, -1.83 | 4, -0.03 |
| 149.3 | A | 68, -1.88 | 1, -0.01 |
| 150.7 | A | 71, -2.00 | 1, -0.01 |
| 152.7 | A | 67, -1.91 | 2, -0.02 |
| 153.3 | A | 72, -2.07 | 0, 0.00 |
| 153.8 | A | 73, -2.10 | 0, 0.00 |
| 157.2 | A | 77, -2.28 | 0, 0.00 |
| 157.8 | A | 75, -2.23 | 0, 0.00 |
| 161.4 | A | 77, -2.34 | 1, 0.00 |
| 162.2 | A | 80, -2.43 | 0, 0.00 |
| 162.5 | A | 76, -2.33 | 1, -0.01 |
| 164.6 | A | 77, -2.40 | 0, 0.00 |
| 164.9 | A | 79, -2.45 | 0, 0.00 |
| 165.5 | A | 79, -2.44 | 1, 0.00 |
| 167.1 | A | 78, -2.46 | 0, 0.00 |
| 168.9 | A | 79, -2.50 | 0, 0.00 |
| 169.2 | A | 75, -2.40 | 1, -0.01 |
| 170.0 | A | 79, -2.51 | 0, 0.00 |
| 171.1 | A | 79, -2.54 | 0, 0.00 |
| 171.6 | A | 80, -2.57 | 0, 0.00 |
| 174.3 | A | 79, -2.59 | 0, 0.00 |
| 175.7 | A | 81, -2.70 | 0, 0.00 |
| 176.0 | A | 78, -2.59 | 0, 0.00 |
| 177.4 | A | 80, -2.68 | 0, 0.00 |
| 178.6 | A | 77, -2.59 | 0, 0.00 |
| 180.4 | A | 83, -2.82 | 0, 0.00 |
| 181.7 | A | 76, -2.61 | 0, 0.00 |
| 203.5 | A | 1, -0.04 | 0, 0.00 |
| 208.6 | A | 1, -0.02 | 0, 0.00 |
| 210.6 | A | 1, -0.02 | 0, 0.00 |
| 217.3 | A | 0, -0.01 | 1, -0.01 |
| 222.5 | A | 0, 0.00 | 0, 0.00 |
| 223.5 | A | 0, 0.00 | 0, 0.00 |
| 226.6 | A | 0, 0.00 | 0, 0.00 |
| 230.6 | A | 0, 0.00 | 0, 0.00 |
| 231.7 | A | 0, 0.00 | 0, 0.00 |
| 232.2 | A | 0, 0.00 | 3, -0.03 |
| 241.8 | A | 0, 0.00 | 0, 0.00 |
| 242.1 | A | 0, 0.00 | 0, 0.00 |

For a small change of mass, or a mode that the element dominates, and unless the mode mixes with a near one of its own symmetry, a shift is close to ω[√(1 − s(1 − m/m′)) − 1], where m and m′ are the two masses and s is the element's share of the kinetic energy. That is exact for a diatomic molecule, and for any mode to first order in the change of mass. For the mode at 180 cm⁻¹ (A) with ⁶⁸Zn that is 180.4 × [√(1 − 0.828 × 0.0375) − 1] = -2.82 cm⁻¹, against -2.82 from the whole matrix. The shifts are harmonic, and leave out the change of volume and the disorder of a mixture of isotopes.

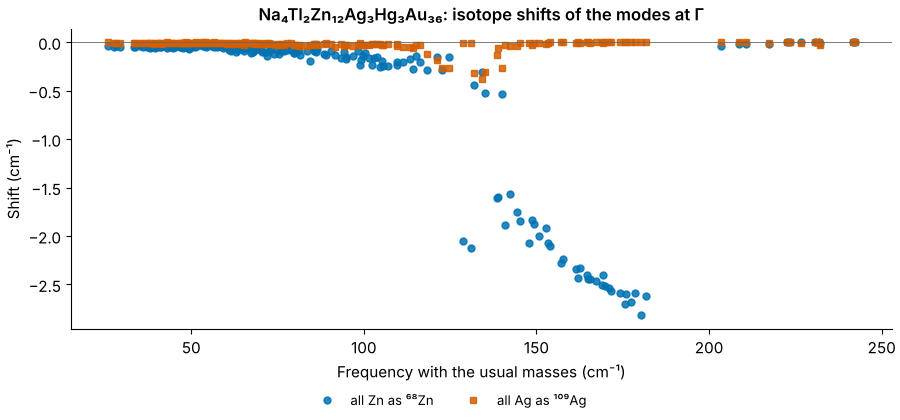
How far each real mode at Γ of ordering F1-1 (P1) moves when all atoms of one element are given another isotope's mass.

## Ordering F1-554 (P1)

It stands for 17% of the polymorph at 300 K. Its modes are its own, so what follows isn't averaged with other orderings.

The modes are from r²SCAN+rVV10, in our DFT code. The log of the vibrations tells of the occupations.

Changing an isotope changes the masses and leaves the force constants alone, so the shifts show which atoms each line belongs to. The dynamical matrix was built again from the force constants that were calculated for the vibrations at Γ, with each of the elements below in turn given another mass, and modes were paired by the overlap of their eigenvectors. A star marks a pair whose squared overlap is under 0.7, where the new mass mixes neighbouring modes and the shift means little. The masses are physical constants.

| Element | Usual mass (amu) | Substituted mass (amu) |
| --- | --- | --- |
| Ag | 107.868 | 108.905 |
| Zn | 65.380 | 67.925 |

| cm⁻¹ | Symmetry | Ag's share (%), and shift with ¹⁰⁹Ag (cm⁻¹) | Zn's share (%), and shift with ⁶⁸Zn (cm⁻¹) |
| --- | --- | --- | --- |
| 22.0 | A | 3, 0.00 | 5, -0.02 |
| 27.0 | A | 1, 0.00 | 8, -0.04 |
| 28.1 | A | 2, 0.00 | 9, -0.05 |
| 29.4 | A | 4, -0.01 | 7, -0.04 |
| 32.0 | A | 3, 0.00 | 3, -0.02 |
| 34.0 | A | 8, -0.01 | 4, -0.03 |
| 34.3 | A | 8, -0.01 | 3, -0.02 |
| 34.7 | A | 4, -0.01 | 6, -0.04 |
| 35.9 | A | 3, 0.00 | 7, -0.05 |
| 36.5 | A | 7, -0.01 | 6, -0.04 |
| 37.1 | A | 3, -0.01 | 6, -0.05 |
| 38.6 | A | 1, 0.00 | 6, -0.05 |
| 39.1 | A | 4, -0.01 | 7, -0.05 |
| 39.3 | A | 5, -0.01 | 8, -0.06 |
| 40.0 | A | 6, -0.01 | 7, -0.06 |
| 40.3 | A | 5, -0.01 | 7, -0.05 |
| 41.2 | A | 3, -0.01 | 4, -0.04 |
| 42.7 | A | 5, -0.01 | 7, -0.06 |
| 43.1 | A | 7, -0.01 | 4, -0.03 |
| 43.6 | A | 5, -0.01 | 5, -0.04 |
| 44.0 | A | 2, 0.00 | 5, -0.04 |
| 45.2 | A | 3, -0.01 | 6, -0.05 |
| 45.8 | A | 2, 0.00 | 5, -0.05 |
| 46.5 | A | 2, 0.00 | 4, -0.04 |
| 46.8 | A | 1, 0.00 | 4, -0.04 |
| 47.1 | A | 3, -0.01 | 3, -0.03 |
| 47.3 | A | 1, 0.00 | 7, -0.07 |
| 48.5 | A | 2, -0.01 | 4, -0.04 |
| 48.9 | A | 4, -0.01 | 6, -0.06 |
| 49.2 | A | 3, -0.01 | 3, -0.03 |
| 49.7 | A | 1, 0.00 | 5, -0.05 |
| 49.8 | A | 3, -0.01 | 7, -0.06 |
| 50.0 | A | 1, 0.00 | 3, -0.03 |
| 50.3 | A | 3, -0.01 | 5, -0.05 |
| 51.0 | A | 2, 0.00 | 7, -0.07 |
| 51.4 | A | 2, 0.00 | 4, -0.04 |
| 52.0 | A | 2, -0.01 | 3, -0.03 |
| 52.7 | A | 2, 0.00 | 3, -0.03 |
| 53.7 | A | 1, 0.00 | 2, -0.03 |
| 54.5 | A | 3, -0.01 | 4, -0.04 |
| 54.7 | A | 1, 0.00 | 4, -0.04 |
| 54.9 | A | 1, 0.00 | 2, -0.02 |
| 55.0 | A | 1, 0.00 | 4, -0.05 |
| 55.9 | A | 2, 0.00 | 5, -0.05 |
| 56.9 | A | 3, -0.01 | 3, -0.03 |
| 57.6 | A | 2, -0.01 | 5, -0.06 |
| 58.4 | A | 2, -0.01 | 5, -0.05 |
| 58.8 | A | 1, 0.00 | 3, -0.03 |
| 59.8 | A | 1, 0.00 | 5, -0.06 |
| 60.3 | A | 1, 0.00 | 6, -0.07 |
| 60.6 | A | 2, -0.01 | 2, -0.02 |
| 61.5 | A | 4, -0.01 | 5, -0.07 |
| 61.6 | A | 2, 0.00 | 6, -0.06 |
| 62.1 | A | 2, -0.01 | 7, -0.09 |
| 62.3 | A | 2, -0.01 | 7, -0.08 |
| 63.2 | A | 5, -0.02 | 6, -0.08 |
| 63.8 | A | 2, -0.01 | 9, -0.12 |
| 64.2 | A | 1, 0.00 | 7, -0.08 |
| 65.0 | A | 1, 0.00 | 5, -0.06 |
| 65.4 | A | 2, -0.01 | 7, -0.09 |
| 66.2 | A | 3, -0.01 | 5, -0.06 |
| 66.5 | A | 1, 0.00 | 6, -0.08 |
| 67.1 | A | 3, -0.01 | 5, -0.06 |
| 68.5 | A | 4, -0.01 | 5, -0.07 |
| 69.0 | A | 3, -0.01 | 10, -0.13 |
| 69.7 | A | 6, -0.02 | 5, -0.07 |
| 70.4 | A | 3, -0.01 | 6, -0.09 |
| 71.0 | A | 5, -0.02 | 8, -0.11 |
| 71.6 | A | 4, -0.01 | 6, -0.09 |
| 72.4 | A | 8, -0.03 | 8, -0.11 |
| 72.6 | A | 3, -0.01 | 6, -0.08 |
| 73.0 | A | 7, -0.03 | 5, -0.07 |
| 74.4 | A | 2, -0.01 | 4, -0.06 |
| 74.7 | A | 5, -0.02 | 4, -0.06 |
| 75.5 | A | 4, -0.01 | 4, -0.06 |
| 76.0 | A | 4, -0.02 | 4, -0.08 |
| 76.4 | A | 7, -0.03 | 10, -0.13 |
| 77.4 | A | 9, -0.03 | 9, -0.13 |
| 78.0 | A | 3, -0.01 | 7, -0.11 |
| 78.9 | A | 5, -0.02 | 8, -0.13 |
| 79.2 | A | 2, -0.01 | 9, -0.13 |
| 79.4 | A | 6, -0.02 | 9, -0.14 |
| 80.6 | A | 11, -0.04 | 4, -0.07 |
| 81.1 | A | 6, -0.02 | 9, -0.14 |
| 81.7 | A | 21, -0.08 | 6, -0.10 |
| 82.3 | A | 8, -0.03 | 6, -0.10 |
| 83.2 | A | 1, 0.00 | 10, -0.16 |
| 84.7 | A | 3, -0.01 | 6, -0.10 |
| 85.2 | A | 3, -0.01 | 6, -0.10 |
| 86.6 | A | 2, -0.01 | 5, -0.09 |
| 86.9 | A | 1, 0.00 | 8, -0.14 |
| 87.7 | A | 1, -0.01 | 8, -0.14 |
| 88.2 | A | 3, -0.01 | 6, -0.10 |
| 89.3 | A | 5, -0.02 | 6, -0.10 |
| 89.7 | A | 3, -0.01 | 5, -0.09 |
| 92.0 | A | 5, -0.02 | 10, -0.18 |
| 92.8 | A | 4, -0.02 | 8, -0.14 |
| 93.2 | A | 6, -0.03 | 8, -0.14 |
| 95.6 | A | 4, -0.02 | 10, -0.19 |
| 96.4 | A | 3, -0.02 | 5, -0.10 |
| 97.3 | A | 4, -0.02 | 12, -0.25 |
| 98.2 | A | 8, -0.04 | 8, -0.15 |
| 98.7 | A | 3, -0.02 | 5, -0.09 |
| 99.3 | A | 12, -0.06 | 8, -0.16 |
| 100.2 | A | 8, -0.04 | 9, -0.17 |
| 101.1 | A | 2, -0.01 | 6, -0.13 |
| 101.4 | A | 4, -0.02 | 9, -0.19 |
| 102.3 | A | 6, -0.03 | 9, -0.19 |
| 103.3 | A | 5, -0.02 | 6, -0.14 |
| 103.8 | A | 2, -0.01 | 16, -0.30 |
| 105.5 | A | 7, -0.04 | 11, -0.22 |
| 105.6 | A | 4, -0.02 | 11, -0.22 |
| 106.7 | A | 5, -0.03 | 10, -0.21 |
| 107.8 | A | 6, -0.03 | 11, -0.21 |
| 109.3 | A | 4, -0.02 | 14, -0.30 |
| 110.0 | A | 6, -0.03 | 5, -0.11 |
| 110.9 | A | 5, -0.03 | 9, -0.18 |
| 113.6 | A | 5, -0.03 | 6, -0.15 |
| 114.4 | A | 6, -0.03 | 6, -0.13 |
| 115.2 | A | 1, -0.01 | 5, -0.11 |
| 118.6 | A | 21, -0.12 | 7, -0.16 |
| 120.3 | A | 38, -0.21 | 7, -0.18 |
| 122.5 | A | 28, -0.17 | 7, -0.18 |
| 124.2 | A | 37, -0.22 | 12, -0.32 |
| 126.7 | A | 54, -0.32 | 11, -0.11* |
| 128.2 | A | 2, -0.01 | 84, -2.21* |
| 129.5 | A | 12, -0.10 | 64, -1.91 |
| 130.1 | A | 37, -0.20 | 26, -0.29 |
| 134.4 | A | 54, -0.34 | 11, -0.32 |
| 137.3 | A | 45, -0.30 | 20, -0.65 |
| 139.8 | A | 16, -0.13 | 57, -1.62 |
| 140.7 | A | 16, -0.11 | 58, -1.68 |
| 141.4 | A | 14, -0.08 | 57, -1.56 |
| 142.8 | A | 21, -0.13 | 51, -1.02* |
| 143.4 | A | 8, -0.05 | 59, -1.80* |
| 143.9 | A | 4, -0.02 | 70, -1.62* |
| 146.2 | A | 1, -0.01 | 74, -2.02 |
| 146.6 | A | 2, -0.01 | 73, -1.95 |
| 149.6 | A | 1, -0.01 | 72, -2.01 |
| 150.3 | A | 1, -0.01 | 71, -1.98 |
| 151.3 | A | 1, 0.00 | 68, -1.93 |
| 151.8 | A | 2, -0.01 | 70, -1.98 |
| 152.8 | A | 2, -0.01 | 70, -2.00 |
| 154.3 | A | 1, -0.01 | 72, -2.08 |
| 158.8 | A | 0, 0.00 | 76, -2.27 |
| 159.7 | A | 0, 0.00 | 78, -2.33 |
| 161.2 | A | 0, 0.00 | 76, -2.31 |
| 161.8 | A | 0, 0.00 | 80, -2.45 |
| 162.6 | A | 1, -0.01 | 78, -2.38 |
| 163.4 | A | 1, 0.00 | 76, -2.33 |
| 164.5 | A | 0, 0.00 | 77, -2.38 |
| 165.4 | A | 0, 0.00 | 75, -2.35 |
| 166.6 | A | 0, 0.00 | 74, -2.32 |
| 168.8 | A | 0, 0.00 | 77, -2.47 |
| 168.9 | A | 0, 0.00 | 77, -2.46 |
| 170.5 | A | 0, 0.00 | 35, -1.94* |
| 171.3 | A | 0, 0.00 | 69, -2.24* |
| 171.9 | A | 0, 0.00 | 60, -2.26* |
| 172.3 | A | 0, 0.00 | 57, -1.26* |
| 172.8 | A | 0, 0.00 | 62, -2.44* |
| 173.3 | A | 0, 0.00 | 55, -1.42* |
| 174.5 | A | 0, 0.00 | 69, -1.78* |
| 175.9 | A | 0, 0.00 | 79, -2.54 |
| 178.9 | A | 0, 0.00 | 76, -2.45 |
| 180.8 | A | 0, 0.00 | 76, -2.60 |
| 181.8 | A | 0, 0.00 | 80, -2.75 |
| 183.4 | A | 0, 0.00 | 80, -2.74 |
| 199.8 | A | 0, 0.00 | 1, -0.04 |
| 201.8 | A | 0, 0.00 | 1, -0.04 |
| 212.2 | A | 0, 0.00 | 1, -0.02 |
| 215.4 | A | 1, -0.01 | 0, -0.01 |
| 217.0 | A | 1, -0.01 | 0, -0.01 |
| 218.1 | A | 1, -0.01 | 0, 0.00 |
| 230.3 | A | 1, -0.02 | 0, 0.00 |
| 233.2 | A | 0, 0.00 | 0, 0.00 |
| 236.3 | A | 0, 0.00 | 0, 0.00 |
| 237.9 | A | 0, 0.00 | 0, 0.00 |

For a small change of mass, or a mode that the element dominates, and unless the mode mixes with a near one of its own symmetry, a shift is close to ω[√(1 − s(1 − m/m′)) − 1], where m and m′ are the two masses and s is the element's share of the kinetic energy. That is exact for a diatomic molecule, and for any mode to first order in the change of mass. For the mode at 182 cm⁻¹ (A) with ⁶⁸Zn that is 181.8 × [√(1 − 0.802 × 0.0375) − 1] = -2.75 cm⁻¹, against -2.75 from the whole matrix. The shifts are harmonic, and leave out the change of volume and the disorder of a mixture of isotopes.

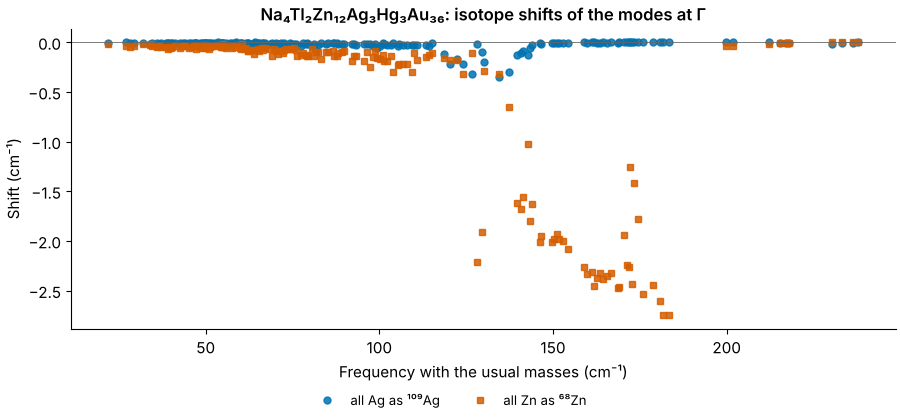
How far each real mode at Γ of ordering F1-554 (P1) moves when all atoms of one element are given another isotope's mass.
